# The orderings of CrGaPRu3O9 on framework F2

The nominal charges in CrGaPRu3O9 are Cr +3, Ga +3, P +3, Ru +3 and O -2. This lists ways in which its elements can be arranged on one framework, each relaxed, atoms and cell together. These energies come from a learned interatomic potential, not from DFT, and are for static structures at zero pressure.

Framework F2 was taken from state S6. In its cell of 60 atoms, P, Cr, Ga and Ru share sites, which gives 93699005400 arrangements. With the shared sites taken as alike it has space group P1, and 2 symmetry operations map the cell on itself. 827 distinct ones were relaxed. A lattice cluster expansion proposed most of them, by importance sampling, but every energy is the potential's own. In 83 the atoms left the framework as they relaxed.

The mean cell, in Å and degrees: a 8.364, b 9.141, c 9.212, α 91.4, β 77.9, γ 70.9
Its other atoms, in fractional coordinates:
O 0.809 0.520 0.067
O 0.806 0.760 0.315
O 0.756 0.229 0.126
O 0.297 0.958 0.385
O 0.306 0.240 0.329
O 0.290 0.709 0.133
O 0.079 0.478 0.472
O 0.953 0.476 0.772
O 0.969 0.722 0.021
O 0.596 0.731 0.954
O 0.770 0.474 0.387
O 0.610 0.983 0.217
O 0.452 0.734 0.524
O 0.435 0.483 0.294
O 0.297 0.002 0.100
O 0.136 0.013 0.666
O 0.129 0.766 0.410
O 0.011 0.767 0.715
O 0.793 0.027 0.580
O 0.811 0.265 0.815
O 0.757 0.725 0.621
O 0.297 0.464 0.894
O 0.300 0.747 0.828
O 0.291 0.216 0.629
O 0.061 0.983 0.987
O 0.934 0.985 0.291
O 0.972 0.223 0.519
O 0.591 0.230 0.467
O 0.767 0.978 0.892
O 0.611 0.489 0.711
O 0.444 0.224 0.034
O 0.439 0.982 0.794
O 0.306 0.507 0.606
O 0.115 0.510 0.175
O 0.130 0.267 0.910
O 0.023 0.258 0.207
The shared sites:
1 0.050 0.743 0.226
2 0.681 0.680 0.461
3 0.382 0.969 0.583
4 0.693 0.504 0.895
5 0.385 0.060 0.230
6 0.039 0.993 0.483
7 0.683 0.750 0.147
8 0.004 0.862 0.876
9 0.664 0.446 0.206
10 0.362 0.839 0.972
11 0.992 0.615 0.628
12 0.382 0.719 0.334
13 0.051 0.243 0.719
14 0.668 0.197 0.952
15 0.381 0.467 0.087
16 0.678 0.001 0.407
17 0.392 0.552 0.742
18 0.045 0.483 0.985
19 0.676 0.249 0.645
20 0.022 0.357 0.363
21 0.679 0.931 0.726
22 0.356 0.344 0.473
23 0.981 0.112 0.145
24 0.380 0.209 0.841

Each line gives the elements on the shared sites in that order, the space group before relaxing if it isn't P1, the number of arrangements that symmetry makes the same as this one, the relaxed volume in Å³/atom, and the energy in meV per atom above the lowest state of CrGaPRu3O9 that the search found. These are the 100 lowest of the 827, in no order.

Cr Ru Ru Ru P Cr Ru Ga Ru Ga P Ru Ga Ru Ru Ru P Cr Ru Ga Ru Cr P Ru, ×2, 10.59, +7.3
Cr Ru Ru Ru P Cr Ru Ga Ru Ga P Ru Cr Ru Ru Ru P Ga Ru Cr Ru Ga P Ru, ×2, 10.56, +3.4
Ru Ga Ru Ru P Cr Ru P Ru Ga Cr Ru Cr Ru Ru Ru P Ga Ru P Ru Cr Ga Ru, ×2, 10.62, +13.3
Cr Ru Ru Ru P Cr Ru P Ru Ga Ga Ru Cr Ru Ru Ru P Cr Ru P Ru Ga Ga Ru, ×1, 10.60, +5.2
Ga Ru Ru Ru P Cr Ru P Ru Ga Ga Ru Ga Ru Ru Ru P Cr Ru P Ru Cr Cr Ru, ×2, 10.54, +8.1
Cr Ru Ru Ru P Cr Ru Ga Ru Cr P Ru Ga Ru Ru Ru P Cr Ru Ga Ru Ga P Ru, ×2, 10.60, +7.1
Ru Ru Ru Ru P Cr Ru P Ru Ga Ga Ru Ga Ru Ru Ru P Ga Ru P Cr Cr Cr Ru, ×2, 10.56, +13.8
Ru Ru Ru Ru P Cr Ru Ga Ru Cr P Ru Ga Ru Ru Ru P Ga Ru Cr Cr Ga P Ru, ×2, 10.53, +14.9
Cr Ru Ru Ru P Cr Ru P Ru Ga Cr Ru Ga Ru Ru Ru P Ga Ru P Ru Ga Cr Ru, ×2, 10.47, +7.2
Ga Ru Ru Ru P Cr Ru P Ru Ga Cr Ru Cr Ru Ru Ru P Ga Ru P Ru Cr Ga Ru, ×2, 10.58, +4.3
Cr Ru Ru Ru P Cr Ru Ga Ru Cr P Ru Ga Ru Ru Ru P Ga Ru Ga Ru Cr P Ru, ×2, 10.62, +7.0
Cr Ru Ru Ru P Cr Ru P Ru Cr Cr Ru Ga Ru Ru Ru P Ga Ru P Ru Ga Ga Ru, ×2, 10.55, +6.1
Ru Ru Ru Ru P Cr Ru P Ru Ga Cr Ru Cr Ru Ru Ru P Ga Ru P Ga Cr Ga Ru, ×2, 10.54, +11.7
Cr Ru Ru Ru P Ga Ru P Ru Ga Cr Ru Ru Ru Ru Cr P Ga Ru P Ru Cr Ga Ru, ×2, 10.62, +16.7
Ru Ru Ru Ru P Cr Ru P Cr Cr Ga Ru Ga Ru Ru Ru P Ga Ru P Ru Ga Cr Ru, ×2, 10.59, +11.8
Ga Ru Ru Ru P Cr Ru P Ru Cr Ga Ru Ga Ru Ru Ru P Ga Ru P Ru Cr Cr Ru, ×2, 10.59, +7.3
Cr Ru Ru Ru P Cr Ru P Ru Cr Ga Ru Ru Ga Ru Ru P Ga Ru P Ru Ga Cr Ru, ×2, 10.64, +14.3
Cr Ru Ru Ru P Cr Ru P Ru Ga Cr Ru Ga Ru Ru Ru P Ga Ru P Ru Cr Ga Ru, ×2, 10.56, +5.4
Ru Ru Ru Ru P Cr Ru P Cr Ga Ga Ru Ga Ru Ru Ru P Ga Ru P Ru Cr Cr Ru, ×2, 10.57, +14.2
Cr Ru Ru Ru P Cr Ru P Ru Ga Ga Ru Cr Ru Ru Ru P Ga Ru P Ru Cr Ga Ru, ×2, 10.63, +4.1
Cr Ru Ru Ru P Cr Ru Ga Cr Cr P Ru Ru Ru Ru Ru P Ga Ru Ga Ru Ga P Ru, ×2, 10.56, +12.6
Ga Ga Ru Ru P Cr Ru Ga Ru Cr P Ru Ru Ru Ru Ru P Ga Ru Cr Ru Cr P Ru, ×2, 10.56, +13.2
Cr Ru Ru Ru P Cr Ru Ga Ru Cr P Ru Ru Ga Ru Ru P Ga Ru Cr Ru Ga P Ru, ×2, 10.55, +16.4
Ga Ga Ru Ru P Ga Ru Ga Ru Cr P Ru Cr Ru Ru Ru P Cr Ru Cr Ru Ru P Ru, ×2, 10.62, +16.1
Ru Ru Ru Ru P Cr Ru P Ru Ga Cr Ru Ga Ru Ru Ru P Ga Ru P Cr Cr Ga Ru, ×2, 10.54, +13.8
Ga Ru Ru Ru P Cr Ru P Ru Ga Cr Ru Ga Ru Ru Ru P Ga Ru P Ru Cr Cr Ru, ×2, 10.49, +7.6
Ga Ru Ru Ru P Cr Ru Ga Cr Ga P Ru Ru Ru Ru Ru P Cr Ru Ga Ru Cr P Ru, ×2, 10.55, +15.3
Cr Ru Ru Ru P Cr Ru P Ru Ga Cr Ru Cr Ru Ru Ru P Ga Ru P Ru Ga Ga Ru, ×2, 10.55, +4.0
Cr Ru Ru Ru P Cr Ru Ga Ru Ga P Ru Cr Ru Ru Ru P Ga Ru Ga Ru Cr P Ru, ×2, 10.62, +4.2
Ru Ru Ru Ru P Cr Ru P Ru Ga Ga Ru Cr Ru Ru Ru P Ga Ru P Cr Cr Ga Ru, ×2, 10.61, +12.9
Cr Ru Ru Ru P Ga Ru P Ru Ga Cr Ru Cr Ru Ru Ru P Ga Ru P Cr Ru Ga Ru, ×2, 10.63, +11.9
Ga Ru Ru Ru P Cr Ru P Ru Ga Ga Ru Cr Ru Ru Ru P Cr Ru P Ru Cr Ga Ru, ×2, 10.59, +6.9
Cr Ru Ru Ru P Ga Ru P Ga Ga Cr Ru Cr Ru Ru Ru P Ga Ru P Ru Cr Ru Ru, ×2, 10.49, +15.4
Ga Ru Ru Ru P Cr Ru Ga Ru Ga P Ru Cr Ru Ru Ru P Ga Ru Cr Ru Cr P Ru, ×2, 10.60, +4.0
Ga Ga Ru Ru P Cr Ru P Ru Ga Cr Ru Ru Ru Ru Ru P Cr Ru P Ru Cr Ga Ru, ×2, 10.63, +14.8
Cr Ru Ru Ru P Cr Ru P Ru Cr Ga Ru Ga Ru Ru Ru P Ga Ru P Ru Cr Ga Ru, ×2, 10.62, +6.8
Cr Ru Ru Ru P Cr Ru P Ru Ga Ga Ru Ru Ru Ru Ru P Cr Ru P Ga Cr Ga Ru, ×2, 10.53, +15.5
Cr Ru Ru Ru P Ga Ru P Cr Ga Cr Ru Cr Ru Ru Ru P Ga Ru P Ru Ru Ga Ru, ×2, 10.62, +14.9
Cr Ru Ru Ru P Cr Ru Cr Ru Ga P Ru Ga Ru Ru Ru P Ga Ru Ga Ru Cr P Ru, ×2, 10.55, +6.1
Ru Ru Ru Ru P Cr Ru Ga Ga Cr P Ru Cr Ru Ru Ru P Ga Ru Cr Ru Ga P Ru, ×2, 10.56, +9.0
Cr Ru Ru Ru P Cr Ru Ga Ru Cr P Ru Ga Ru Ru Ru P Ga Ru Cr Ru Ga P Ru, ×2, 10.56, +5.9
Cr Ru Ru Ru P Cr Ru P Ru Ga Ga Ru Ga Ru Ru Ru P Ga Ru P Ru Cr Cr Ru, ×2, 10.58, +4.8
Cr Ru Ru Ru P Cr Ru P Ru Cr Ga Ru Ru Ru Ru Ru P Ga Ru P Cr Ga Ga Ru, ×2, 10.59, +13.5
Cr Ru Ru Ru P Ga Ru P Ru Ga Cr Ru Cr Ru Ru Ru P Cr Ru P Ga Ru Ga Ru, ×2, 10.61, +12.8
Cr Ru Ru Ru P Cr Ru Cr Ru Cr P Ru Ga Ru Ru Ru P Ga Ru Ga Ru Ga P Ru, ×2, 10.57, +4.8
Cr Ru Ru Ru P Cr Ru Ga Ru Ga P Ru Ga Ru Ru Ru P Ga Ru Cr Ru Cr P Ru, ×2, 10.59, +4.5
Cr Ru Ru Ru P Cr Ru P Ru Ga Ga Ru Ga Ru Ru Ru P Cr Ru P Ru Cr Ga Ru, ×2, 10.59, +7.3
Cr Ru Ru Ru P Ga Ru P Ru Ga Cr Ru Ru Ru Ru Ru P Cr Ru P Ga Cr Ga Ru, ×2, 10.57, +10.0
Cr Ru Ru Ru P Ga Ru P Cr Ga Ru Ru Cr Ru Ru Ru P Ga Ru P Ru Cr Ga Ru, ×2, 10.61, +11.7
Cr Ru Ru Ru P Ga Ru P Ru Cr Cr Ru Ga Ru Ru Ru P Ga Ru P Ru Cr Ga Ru, ×2, 10.61, +4.2
Cr Ru Ru Ru P Ru Ru P Ru Cr Ga Ru Ga Ru Ru Ru P Ga Ru P Cr Cr Ga Ru, ×2, 10.56, +15.8
Cr Ru Ru Ru P Ga Ru P Ru Ga Cr Ru Cr Ga Ru Ru P Ru Ru P Ru Cr Ga Ru, ×2, 10.51, +16.5
Cr Ru Ru Ru P Ga Ru P Ru Cr Ga Ru Cr Ru Ru Ru P Ga Ru P Ru Cr Ga Ru, ×1, 10.66, +3.3
Ru Ru Ru Ru P Ga Ru Ga Cr Ga P Ru Cr Ru Ru Ru P Cr Ru Ga Ru Cr P Ru, ×2, 10.59, +14.5
Ga Ru Ru Ru P Ga Ru P Ru Ga Cr Ru Cr Ru Ru Ru P Cr Ru P Ru Cr Ga Ru, ×2, 10.60, +4.1
Cr Ru Ru Ru P Ga Ru Ga Ru Cr P Ru Ru Ru Ru Ru P Cr Ru Ga Ga Cr P Ru, ×2, 10.58, +11.0
Cr Ru Ru Ru P Ru Ru P Cr Ga Ga Ru Ga Ru Ru Ru P Ga Ru P Ru Cr Cr Ru, ×2, 10.56, +12.2
Cr Ru Ru Ru P Ru Ru P Ru Ga Ga Ru Ga Ru Ru Ru P Cr Ru P Ga Cr Cr Ru, ×2, 10.48, +15.7
Cr Ru Ru Ru P Ga Ru P Ru Ga Cr Ru Ru Ru Ru Ru P Ga Ru P Ga Cr Cr Ru, ×2, 10.49, +8.9
Cr Ru Ru Ru P Ga Ru P Ru Ga Cr Ru Ga Ru Ru Ru P Cr Ru P Ru Cr Ga Ru, ×2, 10.58, +5.1
Cr Ru Ru Ru P Ga Ru Ga Ru Ga P Ru Cr Ru Ru Ru P Ga Ru Cr Ru Cr P Ru, ×2, 10.62, +1.5
Cr Ru Ru Ru P Ga Ru P Ru Ga Ga Ru Cr Ru Ru Ru P Cr Ru P Ru Cr Ga Ru, ×2, 10.63, +4.3
Cr Ru Ru Ru P Ga Ru P Ru Cr Cr Ru Ga Ru Ru Ru P Cr Ru P Ru Ga Ga Ru, ×2, 10.56, +5.6
Cr Ru Ru Ru P Ga Ru Ga Ru Cr P Ru Ga Ru Ru Ru P Cr Ru Ga Ru Cr P Ru, ×2, 10.60, +6.9
Cr Ru Ru Ru P Ga Ru P Ru Ga Ga Ru Cr Ru Ru Ru P Ga Ru P Ru Cr Cr Ru, ×2, 10.60, +2.4
Ru Ru Ru Ru P Ga Ru P Ru Ga Cr Ru Cr Ru Ru Ru P Cr Ru P Ga Cr Ga Ru, ×2, 10.57, +7.6
Cr Ru Ru Ru P Ru Ru Ga Ru Ga P Ru Cr Ga Ru Ru P Ga Ru Cr Ru Cr P Ru, ×2, 10.56, +15.6
Cr Ru Ru Ru P Ga Ru Cr Ru Ga P Ru Cr Ru Ru Ru P Ga Ru Ga Ru Cr P Ru, ×2, 10.59, +2.8
Cr Ru Ru Ru P Ga Ru P Ru Ga Cr Ru Ga Ru Ru Ru P Ga Ru P Ru Cr Cr Ru, ×2, 10.53, +4.5
Ru Ru Ru Ru P Ga Ru P Cr Ga Cr Ru Cr Ru Ru Ru P Ga Ru P Ru Cr Ga Ru, ×2, 10.58, +10.7
Cr Ru Ru Ru P Ru Ru Ga Ru Ga P Ru Cr Ru Ru Ru P Cr Ru Ga Ga Cr P Ru, ×2, 10.50, +16.1
Cr Ru Ru Ru P Ga Ru Ga Cr Ga P Ru Ru Ru Ru Ru P Cr Ru Ga Ru Cr P Ru, ×2, 10.60, +12.6
Cr Ru Ru Ru P Ga Ru P Cr Ga Ga Ru Ru Ru Ru Ru P Cr Ru P Ru Cr Ga Ru, ×2, 10.59, +14.2
Cr Ru Ru Ru P Ru Ru P Ru Cr Ga Ru Ga Ga Ru Ru P Ga Ru P Ru Cr Cr Ru, ×2, 10.65, +14.8
Ru Ru Ru Ru P Ga Ru Cr Ru Ga P Ru Cr Ru Ru Ru P Ga Ru Ga Cr Cr P Ru, ×2, 10.58, +9.0
Cr Ga Ru Ru P Ga Ru P Ru Ru Cr Ru Cr Ru Ru Ru P Ga Ru P Ru Cr Ga Ru, ×2, 10.66, +15.1
Cr Ru Ru Ru P Ga Ru P Ru Cr Ga Ru Ga Ru Ru Ru P Cr Ru P Ru Cr Ga Ru, ×2, 10.62, +6.9
Ru Ru Ru Ru P Ga Ru Ga Ru Ga P Ru Cr Ru Ru Ru P Ga Ru Cr Cr Cr P Ru, ×2, 10.58, +9.9
Ga Ru Ru Ru P Ga Ru P Ru Ga Cr Ru Ga Ru Ru Ru P Cr Ru P Ru Cr Cr Ru, ×2, 10.49, +7.7
Cr Ru Ru Ru P Ga Ru Ga Ru Ga P Ru Cr Ru Ru Ru P Cr Ru Ga Ru Cr P Ru, ×2, 10.62, +4.5
Cr Ru Ru Ru P Ga Ru P Ru Cr Ga Ru Ga Ru Ru Ru P Ga Ru P Ru Cr Cr Ru, ×2, 10.62, +3.7
Cr Ru Ru Ru P Ga Ru P Ru Ga Cr Ru Cr Ru Ru Ru P Cr Ru P Ru Ga Ga Ru, ×2, 10.56, +3.5
Cr Ru Ru Ru P Ga Ru Cr Cr Ga P Ru Ru Ru Ru Ru P Ga Ru Ga Ru Cr P Ru, ×2, 10.55, +11.6
Ga Ru Ru Ru P Ru Ru P Ru Ga Cr Ru Cr Ru Ru Ru P Cr Ru P Ga Cr Ga Ru, ×2, 10.54, +13.1
Cr Ru Ru Ru P Ga Ru Ga Ru Ga P Ru Ru Ru Ru Ru P Ga Ru Cr Cr Cr P Ru, ×2, 10.58, +11.0
Cr Ru Ru Ru P Ga Ru P Ru Ga Cr Ru Cr Ru Ru Ru P Ga Ru P Ru Cr Ga Ru, ×2, 10.61, +1.7
Cr Ru Ru Ru P Ga Ru Ru Cr Ga P Ru Cr Ru Ru Ru P Ga Ru Ga Ru Cr P Ru, ×2, 10.57, +14.2
Ga Ru Ru Ru P Ga Ru P Cr Ga Cr Ru Ru Ru Ru Ru P Cr Ru P Ru Cr Ga Ru, ×2, 10.57, +14.0
Ga Ru Ru Ru P Ga Ru Ga Ru Cr P Ru Cr Ru Ru Ru P Ga Ru Cr Ru Cr P Ru, ×2, 10.61, +3.8
Cr Ru Ru Cr P Ga Ru P Ru Ga Cr Ru Ru Ru Ru Ru P Ga Ru P Ru Cr Ga Ru, ×2, 10.63, +16.7
Ru Ru Ru Ru P Ga Ru P Ru Cr Cr Ru Cr Ga Ru Ru P Ga Ru P Ru Cr Ga Ru, ×2, 10.57, +15.1
Cr Ru Ru Ru P Ru Ru P Ru Ga Cr Ru Ga Ru Ru Ru P Ga Ru P Cr Cr Ga Ru, ×2, 10.53, +13.5
Cr Ru Ru Ru P Ga Ru Cr Ru Ga P Ru Ga Ru Ru Ru P Cr Ru Ga Ru Cr P Ru, ×2, 10.57, +5.5
Cr Ga Ru Ru P Ga Ru Cr Ru Ga P Ru Ru Ru Ru Ru P Cr Ru Ga Ru Cr P Ru, ×2, 10.56, +12.2
Cr Ru Ru Ru P Ga Ru P Ga Ru Cr Ru Cr Ru Ru Ru P Ga Ru P Ru Cr Ga Ru, ×2, 10.59, +16.1
Cr Ru Ru Ru P Ga Ru Ga Ru Cr P Ru Cr Ru Ru Ru P Ga Ru Ga Ru Cr P Ru, ×1, 10.66, +3.3
Cr Ru Ru Ru P Ga Ru P Ru Ga Ga Ru Ga Ru Ru Ru P Cr Ru P Ru Cr Cr Ru, ×2, 10.56, +5.2
Cr Ru Ru Ru P Ga Ru Ga Ru Cr P Ru Ga Ru Ru Ru P Cr Ru Cr Ru Ga P Ru, ×2, 10.53, +6.8
Cr Ru Ru Ru P Ga Ru P Ru Ga Cr Ru Cr Ru Ru Ru P Ru Ru P Ga Cr Ga Ru, ×2, 10.58, +8.7
Ru Ru Ru Ru P Ga Ru P Cr Ga Cr Ru Ga Ru Ru Ru P Cr Ru P Ru Cr Ga Ru, ×2, 10.55, +14.4

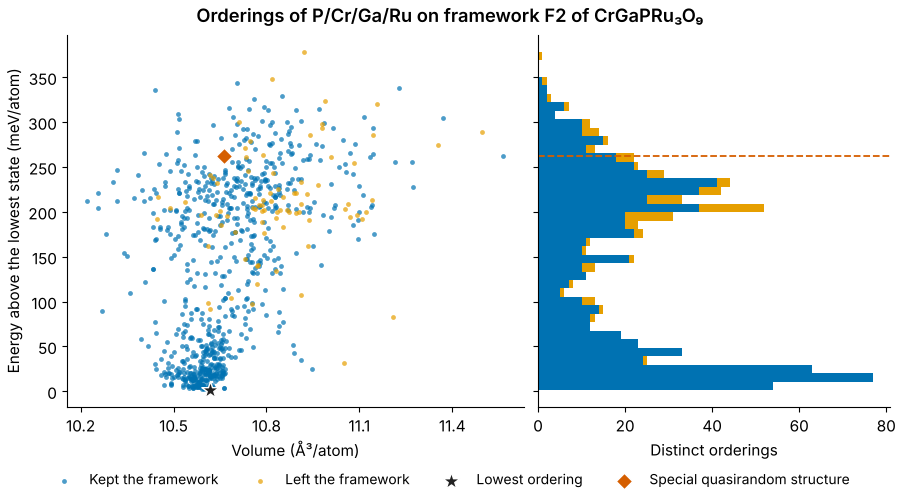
A sample of 827 orderings of P/Cr/Ga/Ru in the 60-atom cell of framework F2, weighted towards low energies, lies from +1.5 to +378.7 meV/atom once relaxed. The special quasirandom structure lies at +262.8. In 83 the atoms left the framework.
